# The melt: density, structure, diffusion and viscosity: Fe3Si4Se12F, polymorph S1

The nominal charges in Fe3Si4Se12F are Fe +3, Si +4, Se -2 and F -1.

Classical molecular dynamics of the melt in a learned interatomic potential, with diffusion from mean squared displacements and viscosity from the Green–Kubo relation. A melt has no memory of a polymorph, so this holds for the composition. The box holds 240 atoms for 82 ps, so the melt cannot part into two liquids or lose a gas as a real one might, and diffusion in so small a box is somewhat too slow. The nuclei are classical, and the potential has no explicit electrons.

A box of 240 atoms was melted at 1840 K and drawn out into a cube. Copies were run at 1.05, 1.2 and 1.35 times 990 K, a working value that was set from the runs on polymorph S1 and is not a melting point. Each settled for 12 ps and was measured for 20 ps at zero pressure, and then ran for 50 ps at its mean volume with a weak thermostat. The time step was 2 fs.

A run is left out if it swelled to over 2.5 times the volume of the crystal at rest, as when something boils off, or if its volume drifted steadily by over 6% from the first three tenths of the measured stretch to the last three. So is any run hotter than one that swelled.

| T (K) | Volume over the crystal's | Drift (%) | Kept |
| --- | --- | --- | --- |
| 1040 | 1.22 ± 0.01 | -1.7 | yes |
| 1190 | 1.25 ± 0.01 | 0.4 | yes |
| 1340 | 1.33 ± 0.01 | 0.9 | yes |

## Density and heat capacity

The enthalpy is measured from the crystal at rest, whose volume is 23.38 Å³ per atom. Errors are from five blocks, and are doubled, since a melt's blocks are correlated. The density is 1.66054 × 62.326/V, where 62.326 is the mean atomic mass.

| T set (K) | T found (K) | Enthalpy (meV/atom) | V (Å³/atom) | Density (g/cm³) |
| --- | --- | --- | --- | --- |
| 1040 | 1033 | 370.2 ± 5.8 | 28.43 ± 0.29 | 3.640 ± 0.037 |
| 1190 | 1182 | 424.0 ± 6.1 | 29.34 ± 0.13 | 3.528 ± 0.015 |
| 1340 | 1335 | 483.5 ± 11.8 | 31.18 ± 0.21 | 3.319 ± 0.023 |

A melt that is still settling, or boiling, shows a drift. These are successive tenths of each measured stretch, as the enthalpy and V.

| Tenth | 1040 K | 1190 K | 1340 K |
| --- | --- | --- | --- |
| 1 | 359.7, 28.78 | 421.0, 29.24 | 476.8, 31.31 |
| 2 | 368.2, 29.14 | 424.4, 29.12 | 466.7, 31.24 |
| 3 | 375.3, 28.41 | 429.5, 29.37 | 487.3, 30.61 |
| 4 | 366.0, 28.00 | 411.7, 29.44 | 508.0, 31.68 |
| 5 | 371.6, 28.64 | 415.4, 29.43 | 493.5, 30.12 |
| 6 | 359.6, 28.18 | 424.2, 29.55 | 502.2, 31.46 |
| 7 | 380.8, 28.30 | 416.8, 29.13 | 472.0, 31.37 |
| 8 | 380.1, 28.56 | 425.3, 29.26 | 474.5, 31.29 |
| 9 | 375.3, 28.65 | 431.2, 29.25 | 473.3, 31.76 |
| 10 | 365.2, 27.66 | 440.9, 29.57 | 480.3, 31.00 |

A straight line's slope is Σ (T − T̄) y / Σ (T − T̄)², with the temperatures found, and its error is from the points' errors or their scatter, whichever is larger. With y = ln V the expansion is 13.97/45605 = 306 ± 55 × 10⁻⁶/K, and with y the enthalpy the heat capacity is 17111/45605 = 0.3752 meV/K per atom, or 4.35 ± 0.50 k.

## Structure

g(r) is the density of one element's atoms at a distance r from another's, over their mean density. It was gathered in steps of 0.05 Å, and is printed in steps of 0.1 Å from the first that isn't empty.

At 1040 K:

| r (Å) | F–F | F–Si | F–Fe | F–Se | Si–Si | Si–Fe | Si–Se | Fe–Fe | Fe–Se | Se–Se |
| --- | --- | --- | --- | --- | --- | --- | --- | --- | --- | --- |
| 1.45 | 0 | 0.90 | 0 | 0 | 0 | 0 | 0 | 0 | 0 | 0 |
| 1.55 | 0 | 22.88 | 0 | 0 | 0 | 0 | 0 | 0 | 0 | 0 |
| 1.65 | 0 | 18.44 | 0 | 0 | 0 | 0 | 0 | 0 | 0 | 0 |
| 1.75 | 0 | 1.85 | 0 | 0 | 0 | 0 | 0 | 0 | 0 | 0 |
| 1.85 | 0 | 0.11 | 0 | 0 | 0 | 0 | 0 | 0 | 0 | 0 |
| 1.95 | 0 | 0 | 0.03 | 0 | 0 | 0 | 0 | 0 | 0 | 0 |
| 2.05 | 0 | 0 | 0.05 | 0 | 0.01 | 0 | 0.36 | 0 | 0.01 | 0 |
| 2.15 | 0 | 0 | 0.13 | 0 | 0.06 | 0 | 4.35 | 0.01 | 0.22 | 0.01 |
| 2.25 | 0 | 0 | 0.06 | 0 | 0.21 | 0 | 10.14 | 0.09 | 1.65 | 0.19 |
| 2.35 | 0.86 | 0 | 0.14 | 0 | 0.31 | 0 | 7.76 | 0.25 | 4.41 | 0.45 |
| 2.45 | 1.00 | 0 | 0.27 | 0.02 | 0.21 | 0.03 | 2.91 | 0.96 | 5.97 | 0.35 |
| 2.55 | 1.10 | 0 | 0.09 | 0.06 | 0.06 | 0.05 | 0.72 | 1.26 | 5.20 | 0.18 |
| 2.65 | 1.27 | 0.02 | 0.11 | 0.18 | 0.24 | 0.14 | 0.18 | 1.63 | 3.31 | 0.06 |
| 2.75 | 2.31 | 0.05 | 0.23 | 0.51 | 0.60 | 0.39 | 0.04 | 2.12 | 1.97 | 0.03 |
| 2.85 | 2.69 | 0.11 | 0.16 | 1.12 | 0.94 | 0.69 | 0.02 | 2.33 | 1.20 | 0.06 |
| 2.95 | 2.08 | 0.15 | 0.23 | 1.92 | 1.09 | 1.00 | 0.03 | 2.16 | 0.74 | 0.10 |
| 3.05 | 0.98 | 0.19 | 0.31 | 2.85 | 0.75 | 1.26 | 0.06 | 2.23 | 0.50 | 0.24 |
| 3.15 | 1.71 | 0.36 | 0.34 | 3.36 | 0.68 | 1.36 | 0.10 | 2.09 | 0.42 | 0.47 |
| 3.25 | 1.54 | 0.66 | 0.50 | 2.90 | 1.13 | 1.32 | 0.17 | 2.30 | 0.36 | 0.78 |
| 3.35 | 0.92 | 0.77 | 0.58 | 2.12 | 1.68 | 1.40 | 0.26 | 2.29 | 0.39 | 1.23 |
| 3.45 | 1.48 | 0.84 | 0.50 | 1.47 | 2.28 | 1.50 | 0.38 | 1.98 | 0.39 | 1.71 |
| 3.55 | 1.68 | 0.84 | 0.79 | 1.05 | 2.50 | 1.44 | 0.44 | 2.01 | 0.38 | 2.22 |
| 3.65 | 1.73 | 0.92 | 0.92 | 0.97 | 2.26 | 1.33 | 0.50 | 1.99 | 0.44 | 2.53 |
| 3.75 | 0.95 | 1.07 | 0.86 | 0.84 | 1.68 | 1.41 | 0.59 | 1.93 | 0.52 | 2.55 |
| 3.85 | 1.02 | 1.01 | 0.77 | 0.82 | 1.11 | 1.35 | 0.63 | 2.01 | 0.61 | 2.48 |
| 3.95 | 0.89 | 1.15 | 0.99 | 0.79 | 0.79 | 1.18 | 0.68 | 1.88 | 0.63 | 2.14 |
| 4.05 | 1.03 | 1.14 | 1.11 | 0.81 | 0.44 | 1.07 | 0.72 | 1.79 | 0.71 | 1.71 |
| 4.15 | 1.19 | 1.08 | 1.02 | 0.72 | 0.34 | 0.98 | 0.78 | 1.85 | 0.79 | 1.39 |
| 4.25 | 1.10 | 1.09 | 1.24 | 0.71 | 0.23 | 0.72 | 0.85 | 1.75 | 0.81 | 1.12 |
| 4.35 | 1.11 | 1.10 | 1.23 | 0.71 | 0.23 | 0.64 | 0.92 | 1.67 | 0.87 | 0.96 |
| 4.45 | 1.19 | 1.07 | 1.18 | 0.66 | 0.24 | 0.51 | 0.95 | 1.68 | 0.93 | 0.82 |
| 4.55 | 1.17 | 1.04 | 1.29 | 0.69 | 0.29 | 0.45 | 1.03 | 1.42 | 0.92 | 0.74 |
| 4.65 | 1.73 | 1.18 | 1.19 | 0.70 | 0.34 | 0.37 | 1.06 | 1.28 | 1.02 | 0.70 |
| 4.75 | 1.95 | 1.37 | 1.13 | 0.71 | 0.39 | 0.33 | 1.09 | 1.24 | 1.03 | 0.66 |
| 4.85 | 2.30 | 1.45 | 1.25 | 0.70 | 0.45 | 0.34 | 1.10 | 1.06 | 1.09 | 0.63 |
| 4.95 | 1.72 | 1.26 | 1.31 | 0.76 | 0.54 | 0.38 | 1.12 | 1.21 | 1.11 | 0.62 |
| 5.05 | 1.94 | 1.16 | 1.13 | 0.78 | 0.60 | 0.45 | 1.15 | 0.99 | 1.11 | 0.61 |
| 5.15 | 2.18 | 1.14 | 1.19 | 0.83 | 0.63 | 0.43 | 1.18 | 0.96 | 1.14 | 0.63 |
| 5.25 | 2.13 | 1.11 | 1.11 | 0.83 | 0.70 | 0.46 | 1.27 | 0.80 | 1.17 | 0.65 |
| 5.35 | 1.69 | 1.06 | 1.00 | 0.86 | 0.81 | 0.48 | 1.32 | 0.90 | 1.16 | 0.67 |
| 5.45 | 1.83 | 1.07 | 1.03 | 0.95 | 0.82 | 0.57 | 1.34 | 0.80 | 1.15 | 0.71 |
| 5.55 | 1.63 | 0.99 | 0.80 | 1.02 | 0.92 | 0.71 | 1.30 | 0.85 | 1.18 | 0.73 |
| 5.65 | 1.76 | 0.99 | 0.99 | 1.08 | 1.03 | 0.71 | 1.23 | 0.94 | 1.20 | 0.76 |
| 5.75 | 2.17 | 0.91 | 0.93 | 1.09 | 1.08 | 0.81 | 1.10 | 1.01 | 1.20 | 0.82 |
| 5.85 | 1.98 | 0.99 | 0.92 | 1.08 | 1.19 | 0.83 | 1.02 | 1.06 | 1.19 | 0.87 |
| 5.95 | 1.48 | 0.91 | 0.97 | 1.11 | 1.23 | 0.88 | 0.90 | 0.98 | 1.16 | 0.93 |

At 1190 K:

| r (Å) | F–F | F–Si | F–Fe | F–Se | Si–Si | Si–Fe | Si–Se | Fe–Fe | Fe–Se | Se–Se |
| --- | --- | --- | --- | --- | --- | --- | --- | --- | --- | --- |
| 1.45 | 0 | 1.44 | 0 | 0 | 0 | 0 | 0 | 0 | 0 | 0 |
| 1.55 | 0 | 22.55 | 0 | 0 | 0 | 0 | 0 | 0 | 0 | 0 |
| 1.65 | 0 | 18.13 | 0 | 0 | 0 | 0 | 0 | 0 | 0 | 0 |
| 1.75 | 0 | 3.11 | 0 | 0 | 0 | 0 | 0 | 0 | 0 | 0 |
| 1.85 | 0 | 0.14 | 0 | 0 | 0 | 0 | 0 | 0 | 0 | 0 |
| 1.95 | 0 | 0 | 0.14 | 0 | 0 | 0 | 0.02 | 0 | 0 | 0 |
| 2.05 | 0 | 0 | 0.10 | 0 | 0 | 0 | 0.65 | 0 | 0.02 | 0 |
| 2.15 | 0.14 | 0 | 0.13 | 0 | 0 | 0 | 4.59 | 0.03 | 0.38 | 0.03 |
| 2.25 | 0.12 | 0 | 0.22 | 0 | 0.01 | 0.02 | 9.55 | 0.07 | 1.99 | 0.20 |
| 2.35 | 0.90 | 0 | 0.25 | 0 | 0.01 | 0.04 | 7.70 | 0.71 | 4.47 | 0.39 |
| 2.45 | 0.93 | 0 | 0.22 | 0.01 | 0.03 | 0.08 | 3.45 | 1.06 | 5.60 | 0.34 |
| 2.55 | 1.34 | 0.01 | 0.10 | 0.08 | 0.08 | 0.16 | 1.03 | 1.85 | 4.72 | 0.17 |
| 2.65 | 1.51 | 0.03 | 0.12 | 0.24 | 0.28 | 0.26 | 0.31 | 2.31 | 3.18 | 0.09 |
| 2.75 | 2.72 | 0.05 | 0.15 | 0.64 | 0.59 | 0.48 | 0.08 | 2.38 | 2.05 | 0.05 |
| 2.85 | 2.14 | 0.10 | 0.29 | 1.21 | 0.85 | 0.67 | 0.04 | 2.44 | 1.20 | 0.08 |
| 2.95 | 2.15 | 0.15 | 0.38 | 1.88 | 0.87 | 0.97 | 0.04 | 2.49 | 0.79 | 0.13 |
| 3.05 | 2.14 | 0.26 | 0.28 | 2.69 | 0.87 | 1.25 | 0.06 | 2.67 | 0.59 | 0.29 |
| 3.15 | 2.38 | 0.35 | 0.55 | 2.93 | 0.83 | 1.40 | 0.10 | 2.30 | 0.47 | 0.47 |
| 3.25 | 1.30 | 0.45 | 0.56 | 2.82 | 0.99 | 1.40 | 0.16 | 2.25 | 0.45 | 0.77 |
| 3.35 | 1.66 | 0.55 | 0.59 | 2.20 | 1.71 | 1.32 | 0.23 | 2.08 | 0.44 | 1.25 |
| 3.45 | 2.35 | 0.72 | 0.70 | 1.58 | 2.03 | 1.50 | 0.31 | 2.12 | 0.41 | 1.68 |
| 3.55 | 1.82 | 0.69 | 0.73 | 1.16 | 2.59 | 1.40 | 0.40 | 1.97 | 0.45 | 2.15 |
| 3.65 | 1.82 | 0.91 | 0.80 | 0.87 | 2.72 | 1.41 | 0.50 | 1.90 | 0.51 | 2.42 |
| 3.75 | 1.50 | 0.95 | 1.04 | 0.79 | 2.18 | 1.30 | 0.55 | 2.00 | 0.59 | 2.53 |
| 3.85 | 1.43 | 1.10 | 1.03 | 0.83 | 1.64 | 1.23 | 0.66 | 1.68 | 0.60 | 2.41 |
| 3.95 | 1.51 | 1.15 | 1.17 | 0.76 | 1.09 | 1.13 | 0.71 | 1.59 | 0.68 | 2.12 |
| 4.05 | 1.59 | 0.98 | 1.13 | 0.78 | 0.65 | 0.96 | 0.78 | 1.67 | 0.75 | 1.80 |
| 4.15 | 1.12 | 1.09 | 1.33 | 0.74 | 0.44 | 0.88 | 0.89 | 1.78 | 0.76 | 1.44 |
| 4.25 | 1.04 | 0.97 | 1.19 | 0.63 | 0.24 | 0.72 | 0.93 | 1.41 | 0.85 | 1.19 |
| 4.35 | 0.76 | 0.99 | 1.46 | 0.69 | 0.19 | 0.57 | 0.96 | 1.55 | 0.87 | 1.01 |
| 4.45 | 1.35 | 1.12 | 1.28 | 0.70 | 0.21 | 0.52 | 0.97 | 1.50 | 0.90 | 0.87 |
| 4.55 | 0.99 | 1.08 | 1.29 | 0.66 | 0.20 | 0.43 | 1.02 | 1.53 | 0.97 | 0.81 |
| 4.65 | 1.13 | 1.04 | 1.12 | 0.75 | 0.28 | 0.40 | 1.02 | 1.29 | 0.98 | 0.73 |
| 4.75 | 1.46 | 1.15 | 1.16 | 0.70 | 0.33 | 0.42 | 1.07 | 1.21 | 1.01 | 0.67 |
| 4.85 | 1.56 | 1.18 | 1.31 | 0.68 | 0.38 | 0.40 | 1.07 | 1.08 | 1.00 | 0.66 |
| 4.95 | 1.22 | 1.26 | 1.24 | 0.74 | 0.49 | 0.42 | 1.07 | 1.05 | 1.09 | 0.61 |
| 5.05 | 1.15 | 0.99 | 1.13 | 0.81 | 0.52 | 0.46 | 1.07 | 1.06 | 1.11 | 0.61 |
| 5.15 | 1.74 | 0.94 | 1.20 | 0.76 | 0.56 | 0.44 | 1.11 | 0.97 | 1.13 | 0.61 |
| 5.25 | 1.11 | 0.90 | 1.12 | 0.85 | 0.65 | 0.51 | 1.18 | 1.06 | 1.12 | 0.65 |
| 5.35 | 1.55 | 0.90 | 0.99 | 0.90 | 0.77 | 0.57 | 1.27 | 0.95 | 1.17 | 0.65 |
| 5.45 | 1.43 | 0.93 | 1.11 | 0.97 | 0.84 | 0.63 | 1.30 | 0.94 | 1.18 | 0.69 |
| 5.55 | 1.71 | 0.97 | 1.15 | 0.96 | 0.87 | 0.69 | 1.30 | 1.05 | 1.15 | 0.73 |
| 5.65 | 1.56 | 0.92 | 1.01 | 0.98 | 0.94 | 0.74 | 1.24 | 1.11 | 1.20 | 0.76 |
| 5.75 | 1.58 | 0.91 | 0.93 | 1.02 | 1.03 | 0.79 | 1.18 | 0.99 | 1.17 | 0.82 |
| 5.85 | 1.53 | 0.87 | 0.90 | 1.11 | 1.10 | 0.88 | 1.05 | 1.11 | 1.16 | 0.86 |
| 5.95 | 1.62 | 0.87 | 0.97 | 1.10 | 1.14 | 0.88 | 0.96 | 1.14 | 1.13 | 0.91 |

At 1340 K:

| r (Å) | F–F | F–Si | F–Fe | F–Se | Si–Si | Si–Fe | Si–Se | Fe–Fe | Fe–Se | Se–Se |
| --- | --- | --- | --- | --- | --- | --- | --- | --- | --- | --- |
| 1.45 | 0 | 1.87 | 0 | 0 | 0 | 0 | 0 | 0 | 0 | 0 |
| 1.55 | 0 | 20.77 | 0 | 0 | 0 | 0 | 0 | 0 | 0 | 0 |
| 1.65 | 0 | 21.35 | 0 | 0 | 0 | 0 | 0 | 0 | 0 | 0 |
| 1.75 | 0 | 3.51 | 0.04 | 0 | 0 | 0 | 0 | 0 | 0 | 0 |
| 1.85 | 0 | 0.37 | 0.03 | 0 | 0 | 0 | 0 | 0 | 0 | 0 |
| 1.95 | 0 | 0.04 | 0.26 | 0 | 0 | 0 | 0.03 | 0 | 0 | 0 |
| 2.05 | 0.15 | 0 | 0.23 | 0 | 0.01 | 0.01 | 0.81 | 0.02 | 0.03 | 0 |
| 2.15 | 0 | 0 | 0.36 | 0 | 0.01 | 0 | 4.90 | 0.03 | 0.47 | 0.04 |
| 2.25 | 0.26 | 0 | 0.35 | 0 | 0.07 | 0.03 | 9.56 | 0.22 | 2.17 | 0.21 |
| 2.35 | 0.48 | 0 | 0.40 | 0 | 0.12 | 0.06 | 8.00 | 0.72 | 4.67 | 0.41 |
| 2.45 | 0.54 | 0 | 0.37 | 0.01 | 0.14 | 0.16 | 3.78 | 1.31 | 5.79 | 0.34 |
| 2.55 | 0.81 | 0.02 | 0.30 | 0.11 | 0.18 | 0.22 | 1.25 | 1.66 | 4.68 | 0.21 |
| 2.65 | 0.94 | 0.01 | 0.34 | 0.26 | 0.47 | 0.40 | 0.36 | 1.88 | 3.40 | 0.11 |
| 2.75 | 0.97 | 0.02 | 0.42 | 0.61 | 0.99 | 0.60 | 0.13 | 1.95 | 2.05 | 0.07 |
| 2.85 | 0.98 | 0.12 | 0.42 | 1.31 | 1.47 | 0.95 | 0.06 | 2.17 | 1.30 | 0.10 |
| 2.95 | 0.92 | 0.15 | 0.38 | 2.12 | 1.80 | 1.18 | 0.06 | 2.41 | 0.95 | 0.16 |
| 3.05 | 0.36 | 0.20 | 0.60 | 2.83 | 1.59 | 1.31 | 0.09 | 2.30 | 0.65 | 0.28 |
| 3.15 | 1.00 | 0.25 | 0.51 | 3.05 | 1.20 | 1.49 | 0.13 | 2.27 | 0.48 | 0.50 |
| 3.25 | 1.13 | 0.29 | 0.63 | 2.77 | 1.07 | 1.39 | 0.18 | 1.88 | 0.46 | 0.83 |
| 3.35 | 1.06 | 0.40 | 0.84 | 2.20 | 1.34 | 1.49 | 0.28 | 2.10 | 0.44 | 1.19 |
| 3.45 | 1.11 | 0.57 | 0.99 | 1.54 | 1.67 | 1.39 | 0.35 | 2.16 | 0.47 | 1.71 |
| 3.55 | 0.94 | 0.53 | 0.85 | 1.12 | 1.67 | 1.30 | 0.42 | 1.83 | 0.47 | 2.09 |
| 3.65 | 0.55 | 0.68 | 0.89 | 0.84 | 1.57 | 1.31 | 0.45 | 2.00 | 0.51 | 2.36 |
| 3.75 | 0.75 | 0.70 | 1.10 | 0.78 | 1.38 | 1.39 | 0.52 | 1.81 | 0.57 | 2.40 |
| 3.85 | 0.76 | 0.67 | 1.15 | 0.79 | 1.04 | 1.20 | 0.58 | 1.78 | 0.64 | 2.36 |
| 3.95 | 1.15 | 0.86 | 1.19 | 0.71 | 0.70 | 1.16 | 0.68 | 1.68 | 0.68 | 2.14 |
| 4.05 | 0.56 | 0.84 | 1.17 | 0.69 | 0.44 | 1.05 | 0.70 | 1.80 | 0.75 | 1.82 |
| 4.15 | 0.69 | 0.96 | 1.38 | 0.68 | 0.34 | 0.96 | 0.80 | 1.66 | 0.75 | 1.43 |
| 4.25 | 0.84 | 0.81 | 1.23 | 0.71 | 0.27 | 0.79 | 0.86 | 1.71 | 0.91 | 1.23 |
| 4.35 | 0.73 | 0.83 | 1.26 | 0.64 | 0.24 | 0.67 | 0.90 | 1.86 | 0.89 | 1.05 |
| 4.45 | 0.70 | 0.88 | 1.16 | 0.67 | 0.18 | 0.57 | 0.98 | 1.43 | 0.91 | 0.91 |
| 4.55 | 1.12 | 0.88 | 1.36 | 0.70 | 0.23 | 0.53 | 0.98 | 1.64 | 0.97 | 0.81 |
| 4.65 | 1.01 | 0.96 | 1.10 | 0.67 | 0.26 | 0.46 | 1.02 | 1.42 | 0.99 | 0.77 |
| 4.75 | 0.73 | 1.03 | 1.23 | 0.69 | 0.31 | 0.49 | 1.10 | 1.28 | 1.04 | 0.71 |
| 4.85 | 0.96 | 1.10 | 1.23 | 0.69 | 0.38 | 0.47 | 1.09 | 1.23 | 1.09 | 0.69 |
| 4.95 | 1.13 | 1.04 | 1.30 | 0.76 | 0.38 | 0.51 | 1.10 | 1.21 | 1.10 | 0.67 |
| 5.05 | 1.04 | 1.02 | 1.23 | 0.78 | 0.48 | 0.48 | 1.11 | 1.04 | 1.13 | 0.65 |
| 5.15 | 0.95 | 1.02 | 1.10 | 0.77 | 0.59 | 0.52 | 1.11 | 1.11 | 1.15 | 0.65 |
| 5.25 | 1.51 | 0.98 | 1.13 | 0.83 | 0.64 | 0.59 | 1.15 | 1.05 | 1.14 | 0.68 |
| 5.35 | 1.43 | 0.93 | 1.17 | 0.86 | 0.69 | 0.61 | 1.20 | 0.98 | 1.16 | 0.69 |
| 5.45 | 1.56 | 0.93 | 1.06 | 0.93 | 0.76 | 0.64 | 1.18 | 0.98 | 1.17 | 0.72 |
| 5.55 | 1.44 | 0.88 | 1.04 | 0.90 | 0.84 | 0.69 | 1.18 | 1.06 | 1.18 | 0.75 |
| 5.65 | 1.84 | 0.88 | 0.87 | 1.00 | 0.98 | 0.76 | 1.15 | 1.12 | 1.19 | 0.77 |
| 5.75 | 1.46 | 0.94 | 0.87 | 1.01 | 1.11 | 0.88 | 1.11 | 1.07 | 1.17 | 0.83 |
| 5.85 | 1.49 | 0.89 | 0.86 | 1.08 | 1.15 | 0.90 | 1.03 | 1.17 | 1.15 | 0.85 |
| 5.95 | 1.19 | 0.94 | 0.85 | 1.08 | 1.26 | 0.93 | 0.98 | 1.15 | 1.13 | 0.89 |

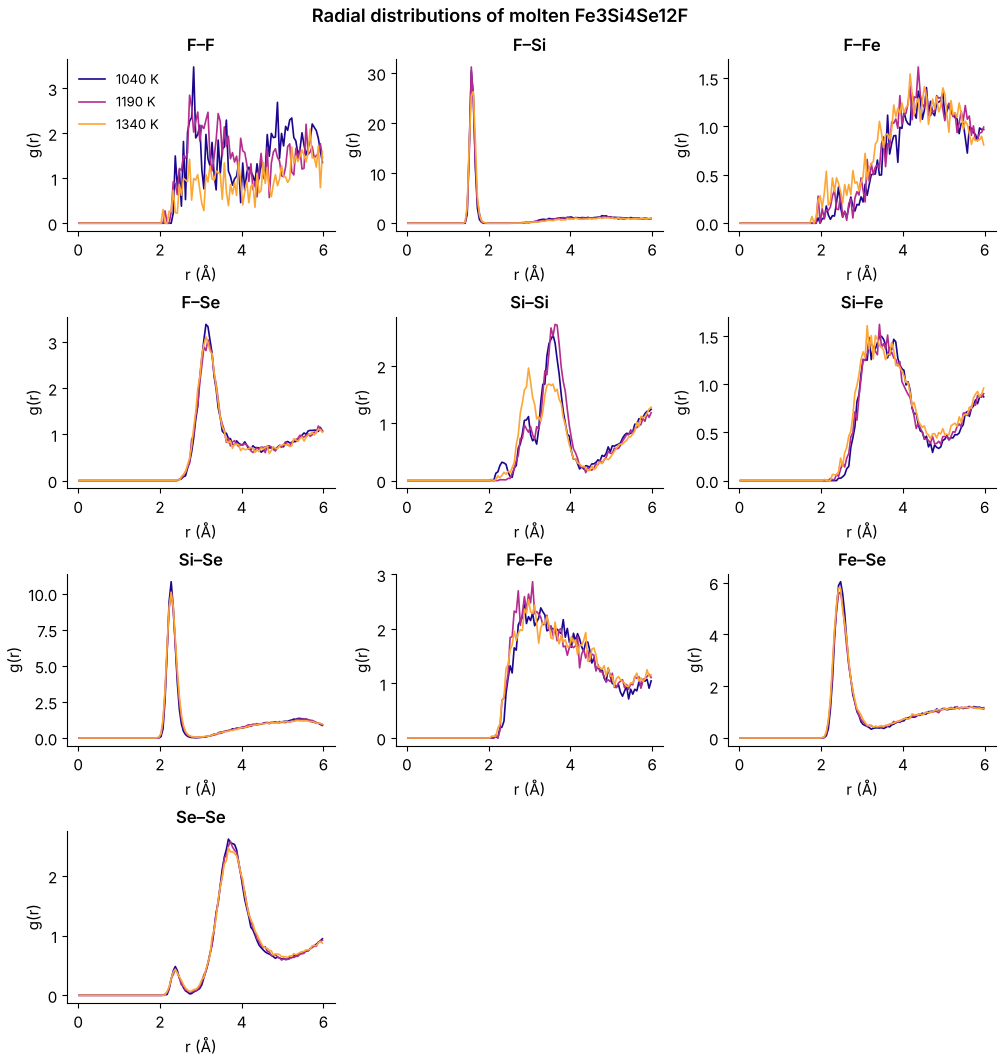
The radial distribution of each pair of elements in molten Fe3Si4Se12F, at 1040, 1190 and 1340 K.

The number of neighbours is the integral of 4πr²ρ g(r) out to the minimum after the first peak, on the finer steps. A peak under 0.8 doesn't count, and a pair is left out unless g(r), smoothed, then falls to under 1 and under 0.6 of the peak within the range gathered.

| T (K) | Pair | Peak (Å) | Height | Minimum (Å) | Of the second round the first | Of the first round the second |
| --- | --- | --- | --- | --- | --- | --- |
| 1040 | F–Si | 1.58 | 30.5 | 2.00 | 1.00 | 0.25 |
| 1190 | F–Si | 1.58 | 31.2 | 2.05 | 1.00 | 0.25 |
| 1340 | F–Si | 1.62 | 26.3 | 2.10 | 1.00 | 0.25 |
| 1040 | F–Se | 3.12 | 3.4 | 4.50 | 7.72 | 0.64 |
| 1190 | F–Se | 3.18 | 3.0 | 4.30 | 6.66 | 0.56 |
| 1340 | F–Se | 3.12 | 3.1 | 4.40 | 6.58 | 0.55 |
| 1190 | Si–Si | 3.62 | 2.7 | 4.50 | 2.25 | 2.25 |
| 1040 | Si–Fe | 3.48 | 1.5 | 4.85 | 1.88 | 2.51 |
| 1190 | Si–Fe | 3.43 | 1.6 | 4.85 | 1.81 | 2.41 |
| 1340 | Si–Fe | 3.12 | 1.6 | 4.70 | 1.72 | 2.30 |
| 1040 | Si–Se | 2.27 | 10.8 | 2.90 | 3.71 | 1.24 |
| 1190 | Si–Se | 2.27 | 10.1 | 2.90 | 3.74 | 1.25 |
| 1340 | Si–Se | 2.27 | 10.1 | 2.95 | 3.72 | 1.24 |
| 1040 | Fe–Fe | 2.88 | 2.4 | 5.15 | 4.44 | 4.44 |
| 1190 | Fe–Fe | 3.08 | 2.9 | 5.45 | 4.82 | 4.82 |
| 1040 | Fe–Se | 2.48 | 6.0 | 3.30 | 4.52 | 1.13 |
| 1190 | Fe–Se | 2.48 | 5.6 | 3.45 | 4.57 | 1.14 |
| 1340 | Fe–Se | 2.43 | 5.8 | 3.35 | 4.37 | 1.09 |
| 1040 | Se–Se | 3.68 | 2.6 | 5.10 | 11.22 | 11.22 |
| 1190 | Se–Se | 3.73 | 2.6 | 5.10 | 11.01 | 11.01 |
| 1340 | Se–Se | 3.68 | 2.5 | 5.10 | 10.48 | 10.48 |

The same integral, out to about a covalent bond's length, shows bonds between elements that were given negative nominal charges, which those charges don't allow for. The crystal's are counted for as many atoms. All runs began from one melt, so any beyond the crystal's may have formed while that was made.

| T (K) | Pair | Within (Å) | Bonds in the box |
| --- | --- | --- | --- |
| crystal at rest | Se–Se | 2.75 | 0.0 |
| 1040 | Se–Se | 2.75 | 13.9 |
| 1190 | Se–Se | 2.75 | 13.5 |
| 1340 | Se–Se | 2.75 | 13.8 |

## Diffusion

The mean squared displacement of F, in Å²:

| Time (ps) | 1040 K | 1190 K | 1340 K |
| --- | --- | --- | --- |
| 0.1 | 0.42 | 0.50 | 0.55 |
| 0.2 | 0.65 | 0.80 | 0.90 |
| 0.3 | 0.87 | 1.08 | 1.31 |
| 0.4 | 1.11 | 1.34 | 1.68 |
| 0.7 | 1.40 | 1.71 | 2.53 |
| 1.2 | 1.51 | 2.03 | 3.50 |
| 1.9 | 1.59 | 2.31 | 4.37 |
| 3.1 | 1.77 | 2.72 | 5.46 |
| 5.0 | 2.04 | 3.34 | 6.97 |
| 7.5 | 2.23 | 4.04 | 8.81 |
| 10.0 | 2.82 | 4.76 | 10.29 |
| 12.5 | 3.03 | 5.85 | 11.87 |
| 15.0 | 3.53 | 6.15 | 13.08 |
| 17.5 | 3.84 | 6.34 | 14.78 |
| 20.0 | 3.86 | 7.06 | 14.74 |

The mean squared displacement of Si, in Å²:

| Time (ps) | 1040 K | 1190 K | 1340 K |
| --- | --- | --- | --- |
| 0.1 | 0.14 | 0.17 | 0.20 |
| 0.2 | 0.27 | 0.33 | 0.39 |
| 0.3 | 0.35 | 0.43 | 0.54 |
| 0.4 | 0.44 | 0.55 | 0.70 |
| 0.7 | 0.58 | 0.76 | 1.07 |
| 1.2 | 0.64 | 0.91 | 1.46 |
| 1.9 | 0.66 | 1.01 | 1.76 |
| 3.1 | 0.74 | 1.20 | 2.10 |
| 5.0 | 0.87 | 1.51 | 2.61 |
| 7.5 | 0.99 | 1.88 | 3.43 |
| 10.0 | 1.17 | 2.28 | 4.06 |
| 12.5 | 1.23 | 2.71 | 4.79 |
| 15.0 | 1.29 | 3.11 | 5.35 |
| 17.5 | 1.41 | 3.53 | 6.06 |
| 20.0 | 1.43 | 3.95 | 6.42 |

The mean squared displacement of Fe, in Å²:

| Time (ps) | 1040 K | 1190 K | 1340 K |
| --- | --- | --- | --- |
| 0.1 | 0.25 | 0.30 | 0.34 |
| 0.2 | 0.52 | 0.67 | 0.77 |
| 0.3 | 0.73 | 0.97 | 1.14 |
| 0.4 | 0.87 | 1.18 | 1.42 |
| 0.7 | 1.14 | 1.61 | 2.08 |
| 1.2 | 1.38 | 2.13 | 2.99 |
| 1.9 | 1.60 | 2.70 | 4.04 |
| 3.1 | 2.00 | 3.51 | 5.71 |
| 5.0 | 2.47 | 4.76 | 8.33 |
| 7.5 | 2.98 | 6.27 | 11.96 |
| 10.0 | 3.66 | 7.58 | 15.69 |
| 12.5 | 4.20 | 8.80 | 19.62 |
| 15.0 | 4.62 | 9.88 | 22.97 |
| 17.5 | 4.99 | 11.46 | 26.56 |
| 20.0 | 5.56 | 13.03 | 30.39 |

The mean squared displacement of Se, in Å²:

| Time (ps) | 1040 K | 1190 K | 1340 K |
| --- | --- | --- | --- |
| 0.1 | 0.20 | 0.23 | 0.26 |
| 0.2 | 0.43 | 0.51 | 0.60 |
| 0.3 | 0.59 | 0.71 | 0.87 |
| 0.4 | 0.72 | 0.88 | 1.11 |
| 0.7 | 0.93 | 1.18 | 1.63 |
| 1.2 | 1.05 | 1.44 | 2.22 |
| 1.9 | 1.14 | 1.66 | 2.73 |
| 3.1 | 1.34 | 2.04 | 3.41 |
| 5.0 | 1.60 | 2.63 | 4.43 |
| 7.5 | 1.89 | 3.36 | 5.69 |
| 10.0 | 2.22 | 4.08 | 6.91 |
| 12.5 | 2.40 | 4.70 | 8.02 |
| 15.0 | 2.60 | 5.37 | 8.93 |
| 17.5 | 2.90 | 6.09 | 9.91 |
| 20.0 | 3.10 | 6.83 | 10.69 |

D is a sixth of the slope between a tenth and four tenths of the run, with an error from resampling the atoms. The table has it in 10⁻⁵ cm²/s, which is a tenth of an Å²/ps.

| Element | 1040 K | 1190 K | 1340 K |
| --- | --- | --- | --- |
| F | under 0.22 ± 0.06 | 0.41 ± 0.09 | 0.91 ± 0.16 |
| Si | under 0.06 ± 0.01 | under 0.27 ± 0.03 | 0.43 ± 0.05 |
| Fe | 0.34 ± 0.07 | 0.89 ± 0.12 | 2.44 ± 0.32 |
| Se | under 0.16 ± 0.02 | 0.46 ± 0.04 | 0.70 ± 0.05 |

At 1040 and 1190 K some element had moved under 2 Å by the end of that stretch. The melt is then too thick, or too near a glass, for a viscosity from a run this short, and the small values of D are upper limits.

## Viscosity

The viscosity is V/kT times the integral of a shear stress's correlation with itself. Five independent shear stresses were followed, each in two halves of the run, and the error is the standard error of those ten. The table has the integral in mPa s against its upper limit.

| Limit (ps) | 1040 K | 1190 K | 1340 K |
| --- | --- | --- | --- |
| 0.2 | 1.61 ± 0.22 | 1.28 ± 0.11 | 1.23 ± 0.10 |
| 0.4 | 2.37 ± 0.44 | 1.75 ± 0.21 | 1.65 ± 0.19 |
| 0.6 | 3.08 ± 0.66 | 2.14 ± 0.29 | 1.94 ± 0.28 |
| 0.8 | 3.79 ± 0.88 | 2.48 ± 0.35 | 2.23 ± 0.37 |
| 1.0 | 4.50 ± 1.07 | 2.79 ± 0.40 | 2.54 ± 0.47 |
| 1.2 | 5.13 ± 1.27 | 3.03 ± 0.42 | 2.81 ± 0.55 |
| 1.4 | 5.82 ± 1.47 | 3.22 ± 0.44 | 3.00 ± 0.61 |
| 1.6 | 6.45 ± 1.68 | 3.34 ± 0.49 | 3.24 ± 0.70 |
| 1.8 | 7.02 ± 1.89 | 3.61 ± 0.49 | 3.40 ± 0.79 |
| 2.0 | 7.67 ± 2.10 | 3.74 ± 0.54 | 3.58 ± 0.87 |
| 2.2 | 8.26 ± 2.28 | 3.89 ± 0.55 | 3.76 ± 0.93 |
| 2.4 | 8.82 ± 2.47 | 4.04 ± 0.56 | 4.04 ± 0.99 |
| 2.6 | 9.36 ± 2.67 | 4.19 ± 0.59 | 4.22 ± 1.06 |
| 2.8 | 9.85 ± 2.86 | 4.22 ± 0.59 | 4.40 ± 1.12 |
| 3.0 | 10.44 ± 3.07 | 4.31 ± 0.62 | 4.55 ± 1.18 |
| 3.2 | 11.02 ± 3.31 | 4.36 ± 0.66 | 4.78 ± 1.27 |
| 3.4 | 11.61 ± 3.49 | 4.40 ± 0.66 | 4.94 ± 1.37 |
| 3.6 | 12.17 ± 3.68 | 4.51 ± 0.71 | 5.09 ± 1.46 |
| 3.8 | 12.66 ± 3.91 | 4.59 ± 0.78 | 5.25 ± 1.59 |
| 4.0 | 13.17 ± 4.11 | 4.70 ± 0.83 | 5.36 ± 1.69 |

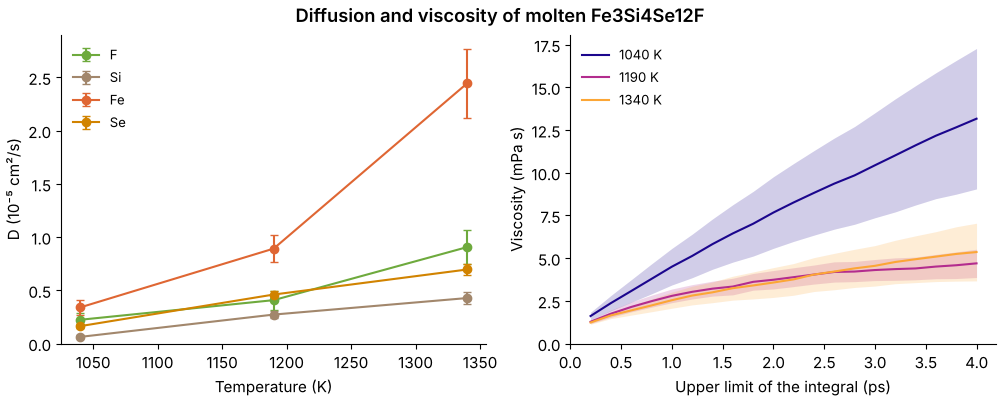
Each element's diffusion coefficient in molten Fe3Si4Se12F against temperature (left), and the Green–Kubo integral of its shear stress with its standard error (right). Its noise grows with the limit, so a viscosity is read from the first stretch that rises by under 15%, if there is one, and leaves out any later drift.

Noise grows with the limit, so the value taken is the mean over the first stretch, from 0.6, 1, 1.4 or 2 ps to twice that, in which the integral rises by under 15%. Half that stretch's change is added to its error in quadrature. Failing such a stretch the last is used, and gives only a lower limit if the rise is larger than the error. At 1040 K it is not resolved. At 1190 K it is not resolved. At 1340 K it is over 4.54 ± 1.52 mPa s, from 2 to 4 ps.

In the runs of the melt the potential warned, for 92% of the configurations, that its answers are less reliable.
